# The melt: density, structure, diffusion, conductivity and viscosity: V3Sn5ClO12, polymorph F1

The nominal charges in V3Sn5ClO12 are V +5, Sn +2, Cl -1 and O -2.

Classical molecular dynamics of the melt in a learned interatomic potential, with diffusion from mean squared displacements and viscosity from the Green–Kubo relation. A melt has no memory of a polymorph, so this holds for the composition. The box holds 252 atoms for 82 ps, so the melt cannot part into two liquids or lose a gas as a real one might, and diffusion in so small a box is somewhat too slow. The nuclei are classical, and the potential has no explicit electrons.

A box of 252 atoms was melted at 2160 K and drawn out into a cube. Copies were run at 1.05, 1.2 and 1.35 times 1540 K, from which a slab of polymorph F1 showed signs of melting beside its melt in the runs on the crystal. The melting point may lie well below that. Each settled for 12 ps and was measured for 20 ps at zero pressure, and then ran for 50 ps at its mean volume with a weak thermostat. The time step was 2 fs.

A run is left out if it swelled to over 2.5 times the volume of the crystal at rest, as when something boils off, or if its volume drifted steadily by over 6% from the first three tenths of the measured stretch to the last three. So is any run hotter than one that swelled.

| T (K) | Volume over the crystal's | Drift (%) | Kept |
| --- | --- | --- | --- |
| 1620 | 1.62 ± 0.04 | 5.2 | yes |
| 1850 | 1.68 ± 0.02 | 0.4 | yes |
| 2080 | 1.76 ± 0.03 | 3.6 | yes |

At 1620 and 2080 K the volume still changed by over 3%, so the values there are rough.

## Density and heat capacity

The enthalpy is measured from the crystal at rest, whose volume is 12.92 Å³ per atom. Errors are from five blocks, and are doubled, since a melt's blocks are correlated. The density is 1.66054 × 46.372/V, where 46.372 is the mean atomic mass.

| T set (K) | T found (K) | Enthalpy (meV/atom) | V (Å³/atom) | Density (g/cm³) |
| --- | --- | --- | --- | --- |
| 1620 | 1606 | 610.6 ± 7.3 | 20.87 ± 0.50 | 3.689 ± 0.088 |
| 1850 | 1859 | 697.0 ± 17.7 | 21.76 ± 0.20 | 3.538 ± 0.033 |
| 2080 | 2058 | 772.8 ± 15.1 | 22.68 ± 0.37 | 3.395 ± 0.056 |

A melt that is still settling, or boiling, shows a drift. These are successive tenths of each measured stretch, as the enthalpy and V.

| Tenth | 1620 K | 1850 K | 2080 K |
| --- | --- | --- | --- |
| 1 | 617.2, 20.44 | 691.2, 21.88 | 753.3, 22.14 |
| 2 | 597.7, 20.30 | 714.8, 21.20 | 753.3, 23.03 |
| 3 | 617.8, 20.76 | 704.2, 22.36 | 765.1, 21.57 |
| 4 | 604.5, 20.42 | 690.4, 21.07 | 771.6, 22.62 |
| 5 | 598.1, 20.75 | 714.8, 21.16 | 775.8, 23.06 |
| 6 | 601.3, 20.17 | 703.1, 21.98 | 801.6, 22.88 |
| 7 | 622.2, 21.24 | 714.6, 22.27 | 789.4, 22.35 |
| 8 | 603.3, 21.87 | 710.4, 21.86 | 794.5, 24.01 |
| 9 | 622.2, 21.85 | 693.4, 22.72 | 770.9, 23.02 |
| 10 | 622.0, 20.95 | 632.9, 21.15 | 752.2, 22.13 |

A straight line's slope is Σ (T − T̄) y / Σ (T − T̄)², with the temperatures found, and its error is from the points' errors or their scatter, whichever is larger. With y = ln V the expansion is 18.77/102638 = 183 ± 65 × 10⁻⁶/K, and with y the enthalpy the heat capacity is 36738/102638 = 0.3579 meV/K per atom, or 4.15 ± 0.42 k.

## Structure

g(r) is the density of one element's atoms at a distance r from another's, over their mean density. It was gathered in steps of 0.05 Å, and is printed in steps of 0.1 Å from the first that isn't empty.

At 1620 K:

| r (Å) | O–O | O–Cl | O–V | O–Sn | Cl–Cl | Cl–V | Cl–Sn | V–V | V–Sn | Sn–Sn |
| --- | --- | --- | --- | --- | --- | --- | --- | --- | --- | --- |
| 1.45 | 0 | 0 | 0.08 | 0 | 0 | 0 | 0 | 0 | 0 | 0 |
| 1.55 | 0 | 0 | 3.02 | 0 | 0 | 0 | 0 | 0 | 0 | 0 |
| 1.65 | 0 | 0 | 11.14 | 0 | 0 | 0 | 0 | 0 | 0 | 0 |
| 1.75 | 0 | 0 | 12.45 | 0.02 | 0 | 0 | 0 | 0 | 0 | 0 |
| 1.85 | 0 | 0 | 6.80 | 0.56 | 0 | 0 | 0 | 0 | 0 | 0 |
| 1.95 | 0 | 0 | 2.68 | 2.19 | 0 | 0 | 0 | 0 | 0 | 0 |
| 2.05 | 0 | 0 | 1.01 | 3.59 | 0 | 0.11 | 0 | 0 | 0 | 0 |
| 2.15 | 0.01 | 0 | 0.38 | 3.48 | 0 | 0.70 | 0.04 | 0 | 0 | 0 |
| 2.25 | 0.08 | 0 | 0.18 | 2.52 | 0 | 0.99 | 0.47 | 0 | 0 | 0 |
| 2.35 | 0.30 | 0.01 | 0.13 | 1.88 | 0 | 0.84 | 1.12 | 0 | 0 | 0 |
| 2.45 | 0.78 | 0.04 | 0.11 | 1.26 | 0 | 0.41 | 1.93 | 0.01 | 0 | 0 |
| 2.55 | 1.48 | 0.08 | 0.10 | 1.00 | 0 | 0.32 | 2.16 | 0.02 | 0 | 0 |
| 2.65 | 2.31 | 0.24 | 0.08 | 0.79 | 0 | 0.12 | 1.92 | 0.15 | 0.02 | 0 |
| 2.75 | 2.83 | 0.41 | 0.13 | 0.73 | 0.12 | 0.08 | 1.91 | 0.28 | 0.14 | 0.02 |
| 2.85 | 2.84 | 0.71 | 0.14 | 0.73 | 0.23 | 0.23 | 1.86 | 0.46 | 0.35 | 0.06 |
| 2.95 | 2.40 | 0.94 | 0.17 | 0.69 | 0.48 | 0.08 | 1.45 | 0.64 | 0.74 | 0.17 |
| 3.05 | 1.92 | 1.17 | 0.26 | 0.66 | 0.60 | 0.22 | 1.37 | 1.08 | 1.04 | 0.35 |
| 3.15 | 1.48 | 1.32 | 0.35 | 0.70 | 1.12 | 0.27 | 1.29 | 1.35 | 1.28 | 0.59 |
| 3.25 | 1.16 | 1.34 | 0.39 | 0.68 | 1.67 | 0.42 | 1.30 | 1.53 | 1.75 | 0.89 |
| 3.35 | 0.96 | 1.27 | 0.54 | 0.70 | 1.33 | 0.36 | 1.11 | 1.69 | 2.11 | 1.25 |
| 3.45 | 0.83 | 1.37 | 0.64 | 0.72 | 1.17 | 0.54 | 1.27 | 1.72 | 2.44 | 1.54 |
| 3.55 | 0.75 | 1.20 | 0.71 | 0.74 | 1.59 | 0.50 | 1.19 | 1.18 | 2.53 | 1.62 |
| 3.65 | 0.72 | 1.06 | 0.83 | 0.80 | 1.71 | 0.69 | 1.03 | 0.78 | 2.60 | 1.78 |
| 3.75 | 0.65 | 1.10 | 0.93 | 0.83 | 1.29 | 0.99 | 0.93 | 0.46 | 2.32 | 1.70 |
| 3.85 | 0.65 | 0.96 | 1.01 | 0.87 | 1.66 | 0.97 | 1.00 | 0.46 | 1.97 | 1.59 |
| 3.95 | 0.67 | 0.86 | 1.11 | 0.92 | 1.67 | 1.07 | 1.01 | 0.41 | 1.50 | 1.44 |
| 4.05 | 0.65 | 0.91 | 1.20 | 0.97 | 1.36 | 1.20 | 0.83 | 0.48 | 1.26 | 1.35 |
| 4.15 | 0.66 | 0.88 | 1.24 | 1.04 | 1.16 | 1.16 | 0.97 | 0.51 | 1.06 | 1.19 |
| 4.25 | 0.69 | 0.81 | 1.24 | 1.11 | 1.13 | 1.23 | 0.84 | 0.61 | 0.99 | 1.08 |
| 4.35 | 0.73 | 0.87 | 1.29 | 1.17 | 1.23 | 1.25 | 0.89 | 0.64 | 0.95 | 1.08 |
| 4.45 | 0.75 | 0.83 | 1.38 | 1.23 | 1.24 | 1.34 | 0.97 | 0.69 | 0.90 | 0.93 |
| 4.55 | 0.81 | 0.82 | 1.27 | 1.26 | 1.15 | 1.29 | 0.88 | 0.82 | 0.81 | 0.93 |
| 4.65 | 0.86 | 0.84 | 1.20 | 1.29 | 1.03 | 1.37 | 0.89 | 0.85 | 0.83 | 0.90 |
| 4.75 | 0.94 | 0.88 | 1.10 | 1.28 | 1.01 | 1.24 | 0.97 | 0.86 | 0.78 | 0.93 |
| 4.85 | 1.00 | 0.91 | 0.98 | 1.25 | 0.77 | 1.23 | 0.92 | 0.95 | 0.82 | 0.84 |
| 4.95 | 1.05 | 0.96 | 0.87 | 1.20 | 0.91 | 1.20 | 0.88 | 0.94 | 0.75 | 0.86 |
| 5.05 | 1.13 | 0.98 | 0.84 | 1.13 | 1.13 | 1.06 | 0.96 | 0.95 | 0.83 | 0.84 |
| 5.15 | 1.14 | 1.07 | 0.83 | 1.07 | 0.91 | 1.13 | 0.98 | 1.02 | 0.81 | 0.87 |
| 5.25 | 1.18 | 1.06 | 0.82 | 0.99 | 0.86 | 1.04 | 0.89 | 0.98 | 0.80 | 0.87 |
| 5.35 | 1.15 | 1.08 | 0.82 | 0.95 | 0.96 | 0.98 | 0.94 | 1.14 | 0.85 | 0.88 |
| 5.45 | 1.17 | 1.12 | 0.83 | 0.93 | 1.25 | 1.06 | 0.95 | 1.00 | 0.80 | 0.87 |
| 5.55 | 1.18 | 1.16 | 0.85 | 0.91 | 1.10 | 0.93 | 0.86 | 1.07 | 0.90 | 0.89 |
| 5.65 | 1.12 | 1.15 | 0.88 | 0.90 | 0.93 | 1.02 | 0.90 | 1.14 | 0.90 | 0.88 |
| 5.75 | 1.09 | 1.13 | 0.90 | 0.92 | 1.10 | 0.90 | 0.93 | 1.04 | 0.97 | 0.92 |
| 5.85 | 1.05 | 1.10 | 0.94 | 0.91 | 1.06 | 0.99 | 0.98 | 1.07 | 0.97 | 0.93 |
| 5.95 | 1.01 | 1.09 | 0.97 | 0.91 | 0.95 | 1.02 | 0.91 | 1.07 | 0.94 | 0.96 |

At 1850 K:

| r (Å) | O–O | O–Cl | O–V | O–Sn | Cl–Cl | Cl–V | Cl–Sn | V–V | V–Sn | Sn–Sn |
| --- | --- | --- | --- | --- | --- | --- | --- | --- | --- | --- |
| 1.45 | 0 | 0 | 0.10 | 0 | 0 | 0 | 0 | 0 | 0 | 0 |
| 1.55 | 0 | 0 | 3.25 | 0 | 0 | 0 | 0 | 0 | 0 | 0 |
| 1.65 | 0 | 0 | 11.16 | 0 | 0 | 0 | 0 | 0 | 0 | 0 |
| 1.75 | 0 | 0 | 12.20 | 0.05 | 0 | 0 | 0 | 0 | 0 | 0 |
| 1.85 | 0 | 0 | 7.28 | 0.74 | 0 | 0 | 0 | 0 | 0 | 0 |
| 1.95 | 0 | 0 | 3.14 | 2.43 | 0 | 0.02 | 0 | 0 | 0 | 0 |
| 2.05 | 0 | 0 | 1.28 | 3.75 | 0 | 0.21 | 0 | 0 | 0 | 0 |
| 2.15 | 0.02 | 0 | 0.56 | 3.48 | 0 | 0.47 | 0.11 | 0 | 0 | 0 |
| 2.25 | 0.09 | 0 | 0.27 | 2.57 | 0 | 0.88 | 0.48 | 0 | 0 | 0 |
| 2.35 | 0.35 | 0.01 | 0.13 | 1.77 | 0 | 0.69 | 1.37 | 0.01 | 0 | 0 |
| 2.45 | 0.80 | 0.03 | 0.11 | 1.32 | 0 | 0.43 | 1.95 | 0.01 | 0 | 0 |
| 2.55 | 1.58 | 0.13 | 0.10 | 1.00 | 0 | 0.25 | 2.23 | 0.06 | 0.01 | 0 |
| 2.65 | 2.36 | 0.24 | 0.11 | 0.88 | 0 | 0.16 | 2.07 | 0.14 | 0.04 | 0.01 |
| 2.75 | 2.81 | 0.50 | 0.11 | 0.71 | 0.13 | 0.07 | 1.84 | 0.38 | 0.17 | 0.02 |
| 2.85 | 2.78 | 0.67 | 0.15 | 0.69 | 0 | 0.19 | 1.60 | 0.56 | 0.41 | 0.05 |
| 2.95 | 2.46 | 0.92 | 0.21 | 0.66 | 0.67 | 0.08 | 1.48 | 0.88 | 0.71 | 0.19 |
| 3.05 | 1.97 | 1.08 | 0.27 | 0.66 | 0.62 | 0.13 | 1.47 | 1.10 | 1.16 | 0.41 |
| 3.15 | 1.60 | 1.21 | 0.35 | 0.65 | 0.63 | 0.32 | 1.38 | 1.38 | 1.51 | 0.69 |
| 3.25 | 1.21 | 1.34 | 0.45 | 0.68 | 0.83 | 0.31 | 1.30 | 1.68 | 1.85 | 0.96 |
| 3.35 | 1.02 | 1.41 | 0.53 | 0.69 | 1.39 | 0.39 | 1.27 | 1.87 | 2.12 | 1.25 |
| 3.45 | 0.86 | 1.31 | 0.66 | 0.72 | 2.08 | 0.63 | 1.15 | 1.66 | 2.29 | 1.42 |
| 3.55 | 0.77 | 1.15 | 0.76 | 0.75 | 1.65 | 0.58 | 1.21 | 1.38 | 2.59 | 1.63 |
| 3.65 | 0.71 | 1.09 | 0.83 | 0.78 | 1.49 | 0.71 | 1.05 | 0.92 | 2.53 | 1.68 |
| 3.75 | 0.66 | 1.00 | 0.92 | 0.84 | 1.69 | 0.99 | 1.04 | 0.56 | 2.18 | 1.74 |
| 3.85 | 0.64 | 0.95 | 1.01 | 0.90 | 1.57 | 0.94 | 0.99 | 0.49 | 1.87 | 1.65 |
| 3.95 | 0.64 | 0.94 | 1.10 | 0.91 | 1.25 | 0.98 | 0.90 | 0.48 | 1.45 | 1.51 |
| 4.05 | 0.64 | 0.89 | 1.17 | 0.99 | 1.24 | 1.02 | 0.96 | 0.43 | 1.27 | 1.36 |
| 4.15 | 0.64 | 0.92 | 1.22 | 1.04 | 1.02 | 1.07 | 0.94 | 0.50 | 1.10 | 1.25 |
| 4.25 | 0.69 | 0.87 | 1.29 | 1.10 | 0.81 | 1.20 | 0.84 | 0.65 | 0.98 | 1.09 |
| 4.35 | 0.71 | 0.88 | 1.29 | 1.20 | 0.85 | 1.26 | 0.95 | 0.67 | 0.89 | 1.05 |
| 4.45 | 0.75 | 0.82 | 1.32 | 1.24 | 1.01 | 1.27 | 0.92 | 0.71 | 0.81 | 0.92 |
| 4.55 | 0.82 | 0.83 | 1.26 | 1.26 | 1.03 | 1.32 | 0.88 | 0.74 | 0.81 | 0.93 |
| 4.65 | 0.86 | 0.87 | 1.18 | 1.29 | 0.70 | 1.31 | 0.98 | 0.86 | 0.79 | 0.94 |
| 4.75 | 0.93 | 0.91 | 1.08 | 1.27 | 0.92 | 1.29 | 0.97 | 0.77 | 0.74 | 0.90 |
| 4.85 | 0.97 | 0.92 | 1.02 | 1.26 | 0.89 | 1.29 | 0.96 | 0.93 | 0.72 | 0.89 |
| 4.95 | 1.04 | 1.01 | 0.91 | 1.18 | 0.73 | 1.17 | 0.96 | 0.99 | 0.77 | 0.84 |
| 5.05 | 1.11 | 1.02 | 0.87 | 1.10 | 0.84 | 1.21 | 0.99 | 0.97 | 0.78 | 0.87 |
| 5.15 | 1.09 | 1.07 | 0.82 | 1.02 | 0.89 | 1.12 | 0.99 | 1.03 | 0.82 | 0.86 |
| 5.25 | 1.16 | 1.16 | 0.80 | 0.99 | 0.90 | 1.06 | 0.98 | 1.06 | 0.78 | 0.88 |
| 5.35 | 1.17 | 1.11 | 0.79 | 0.94 | 1.03 | 1.06 | 0.91 | 1.06 | 0.82 | 0.88 |
| 5.45 | 1.15 | 1.16 | 0.83 | 0.92 | 0.88 | 1.07 | 0.97 | 1.07 | 0.79 | 0.86 |
| 5.55 | 1.14 | 1.15 | 0.84 | 0.91 | 0.82 | 0.98 | 0.96 | 1.08 | 0.82 | 0.89 |
| 5.65 | 1.10 | 1.15 | 0.87 | 0.90 | 0.99 | 1.02 | 0.94 | 1.16 | 0.88 | 0.88 |
| 5.75 | 1.08 | 1.13 | 0.91 | 0.89 | 0.78 | 0.95 | 0.91 | 1.07 | 0.91 | 0.99 |
| 5.85 | 1.04 | 1.15 | 0.93 | 0.90 | 1.16 | 0.90 | 0.98 | 1.15 | 0.94 | 1.01 |
| 5.95 | 1.02 | 1.17 | 0.95 | 0.89 | 0.81 | 1.00 | 0.98 | 1.08 | 0.96 | 0.99 |

At 2080 K:

| r (Å) | O–O | O–Cl | O–V | O–Sn | Cl–Cl | Cl–V | Cl–Sn | V–V | V–Sn | Sn–Sn |
| --- | --- | --- | --- | --- | --- | --- | --- | --- | --- | --- |
| 1.45 | 0 | 0 | 0.16 | 0 | 0 | 0 | 0 | 0 | 0 | 0 |
| 1.55 | 0 | 0 | 3.74 | 0 | 0 | 0 | 0 | 0 | 0 | 0 |
| 1.65 | 0 | 0 | 11.43 | 0 | 0 | 0 | 0 | 0 | 0 | 0 |
| 1.75 | 0 | 0 | 12.34 | 0.08 | 0 | 0 | 0 | 0 | 0 | 0 |
| 1.85 | 0 | 0 | 7.42 | 0.88 | 0 | 0 | 0 | 0 | 0 | 0 |
| 1.95 | 0 | 0 | 3.26 | 2.61 | 0 | 0.02 | 0 | 0 | 0 | 0 |
| 2.05 | 0.01 | 0 | 1.40 | 3.50 | 0 | 0.20 | 0 | 0 | 0 | 0 |
| 2.15 | 0.05 | 0 | 0.63 | 3.25 | 0 | 0.38 | 0.12 | 0 | 0 | 0 |
| 2.25 | 0.13 | 0 | 0.30 | 2.49 | 0 | 0.71 | 0.54 | 0 | 0 | 0 |
| 2.35 | 0.37 | 0.01 | 0.18 | 1.74 | 0 | 0.52 | 1.45 | 0.01 | 0 | 0 |
| 2.45 | 0.92 | 0.07 | 0.14 | 1.36 | 0 | 0.47 | 2.23 | 0.01 | 0 | 0 |
| 2.55 | 1.65 | 0.13 | 0.11 | 1.11 | 0 | 0.10 | 2.07 | 0.03 | 0.01 | 0 |
| 2.65 | 2.32 | 0.23 | 0.12 | 0.90 | 0 | 0.12 | 2.15 | 0.24 | 0.06 | 0 |
| 2.75 | 2.68 | 0.48 | 0.12 | 0.74 | 0.13 | 0.11 | 1.88 | 0.29 | 0.17 | 0.05 |
| 2.85 | 2.71 | 0.64 | 0.14 | 0.72 | 0.19 | 0.16 | 1.71 | 0.45 | 0.51 | 0.12 |
| 2.95 | 2.40 | 0.85 | 0.21 | 0.70 | 0.17 | 0.16 | 1.45 | 0.77 | 0.85 | 0.23 |
| 3.05 | 1.96 | 0.99 | 0.26 | 0.69 | 0.38 | 0.19 | 1.47 | 0.95 | 1.29 | 0.42 |
| 3.15 | 1.58 | 1.20 | 0.36 | 0.65 | 0.91 | 0.27 | 1.47 | 1.42 | 1.49 | 0.73 |
| 3.25 | 1.21 | 1.29 | 0.42 | 0.70 | 1.35 | 0.37 | 1.27 | 1.58 | 1.96 | 0.93 |
| 3.35 | 1.04 | 1.27 | 0.54 | 0.71 | 1.49 | 0.40 | 1.17 | 1.51 | 2.24 | 1.19 |
| 3.45 | 0.91 | 1.21 | 0.62 | 0.76 | 1.41 | 0.52 | 1.15 | 1.64 | 2.44 | 1.39 |
| 3.55 | 0.77 | 1.16 | 0.70 | 0.76 | 1.20 | 0.60 | 0.94 | 1.22 | 2.57 | 1.47 |
| 3.65 | 0.71 | 1.11 | 0.82 | 0.80 | 1.67 | 0.75 | 0.95 | 0.80 | 2.39 | 1.56 |
| 3.75 | 0.71 | 1.09 | 0.90 | 0.84 | 1.36 | 0.77 | 0.90 | 0.58 | 2.19 | 1.53 |
| 3.85 | 0.68 | 1.02 | 0.99 | 0.87 | 1.09 | 0.86 | 0.98 | 0.50 | 1.90 | 1.45 |
| 3.95 | 0.65 | 0.99 | 1.05 | 0.92 | 0.65 | 1.12 | 0.94 | 0.41 | 1.47 | 1.33 |
| 4.05 | 0.67 | 0.95 | 1.14 | 0.97 | 1.02 | 1.13 | 0.93 | 0.50 | 1.25 | 1.26 |
| 4.15 | 0.67 | 0.90 | 1.17 | 1.07 | 0.79 | 1.16 | 0.93 | 0.46 | 1.16 | 1.23 |
| 4.25 | 0.70 | 0.90 | 1.27 | 1.11 | 1.15 | 1.27 | 0.90 | 0.57 | 0.96 | 1.11 |
| 4.35 | 0.75 | 0.88 | 1.28 | 1.15 | 1.12 | 1.28 | 0.86 | 0.66 | 0.87 | 1.06 |
| 4.45 | 0.78 | 0.87 | 1.32 | 1.21 | 0.89 | 1.29 | 0.91 | 0.70 | 0.82 | 1.02 |
| 4.55 | 0.81 | 0.88 | 1.22 | 1.25 | 0.90 | 1.46 | 0.91 | 0.79 | 0.80 | 0.91 |
| 4.65 | 0.86 | 0.91 | 1.16 | 1.26 | 0.91 | 1.33 | 0.90 | 0.82 | 0.82 | 0.92 |
| 4.75 | 0.92 | 0.94 | 1.08 | 1.29 | 0.92 | 1.22 | 0.95 | 0.82 | 0.78 | 0.94 |
| 4.85 | 0.96 | 0.94 | 1.05 | 1.23 | 0.75 | 1.32 | 0.97 | 0.92 | 0.77 | 0.89 |
| 4.95 | 1.03 | 0.95 | 0.94 | 1.17 | 0.95 | 1.20 | 0.99 | 0.96 | 0.78 | 0.87 |
| 5.05 | 1.05 | 1.08 | 0.87 | 1.12 | 0.85 | 1.12 | 0.99 | 0.92 | 0.82 | 0.86 |
| 5.15 | 1.11 | 1.00 | 0.86 | 1.04 | 1.12 | 1.15 | 0.97 | 1.06 | 0.78 | 0.90 |
| 5.25 | 1.12 | 1.02 | 0.83 | 1.01 | 0.83 | 1.08 | 0.94 | 1.08 | 0.83 | 0.88 |
| 5.35 | 1.13 | 1.10 | 0.84 | 0.97 | 0.83 | 1.07 | 0.95 | 1.11 | 0.81 | 0.86 |
| 5.45 | 1.15 | 1.14 | 0.84 | 0.93 | 1.10 | 1.09 | 0.95 | 1.04 | 0.89 | 0.92 |
| 5.55 | 1.12 | 1.11 | 0.87 | 0.93 | 1.15 | 0.99 | 0.94 | 1.10 | 0.87 | 0.95 |
| 5.65 | 1.11 | 1.15 | 0.88 | 0.92 | 0.84 | 1.11 | 0.94 | 1.16 | 0.88 | 0.94 |
| 5.75 | 1.09 | 1.14 | 0.92 | 0.90 | 0.79 | 1.09 | 0.87 | 1.09 | 0.94 | 0.94 |
| 5.85 | 1.07 | 1.09 | 0.93 | 0.91 | 1.01 | 1.02 | 1.00 | 1.12 | 0.95 | 0.96 |
| 5.95 | 1.02 | 1.16 | 0.95 | 0.90 | 1.16 | 0.99 | 0.95 | 1.13 | 0.97 | 1.04 |

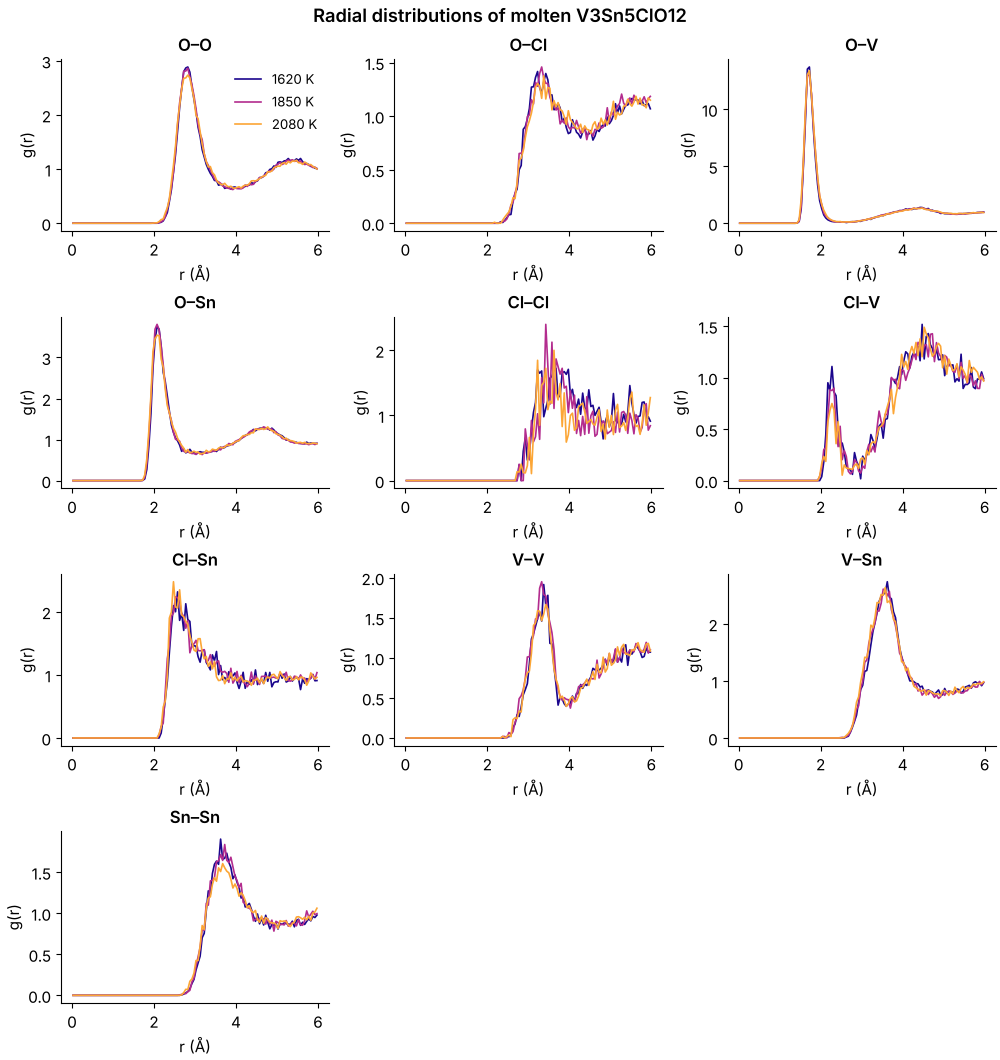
The radial distribution of each pair of elements in molten V3Sn5ClO12, at 1620, 1850 and 2080 K.

The number of neighbours is the integral of 4πr²ρ g(r) out to the minimum after the first peak, on the finer steps. A peak under 0.8 doesn't count, and a pair is left out unless g(r), smoothed, then falls to under 1 and under 0.6 of the peak within the range gathered.

| T (K) | Pair | Peak (Å) | Height | Minimum (Å) | Of the second round the first | Of the first round the second |
| --- | --- | --- | --- | --- | --- | --- |
| 1620 | O–O | 2.83 | 2.9 | 4.10 | 7.64 | 7.64 |
| 1850 | O–O | 2.83 | 2.9 | 3.95 | 6.96 | 6.96 |
| 2080 | O–O | 2.83 | 2.7 | 4.00 | 6.88 | 6.88 |
| 1620 | O–V | 1.73 | 13.7 | 2.65 | 1.02 | 4.08 |
| 1850 | O–V | 1.73 | 13.0 | 2.55 | 1.02 | 4.08 |
| 2080 | O–V | 1.73 | 13.4 | 2.65 | 1.02 | 4.09 |
| 1620 | O–Sn | 2.08 | 3.8 | 3.05 | 1.50 | 3.60 |
| 1850 | O–Sn | 2.08 | 3.8 | 3.05 | 1.47 | 3.52 |
| 2080 | O–Sn | 2.08 | 3.5 | 3.15 | 1.50 | 3.60 |
| 1850 | Cl–Cl | 3.43 | 2.4 | 5.00 | 0.99 | 0.99 |
| 2080 | Cl–Cl | 3.62 | 2.0 | 4.90 | 0.83 | 0.83 |
| 1620 | Cl–V | 2.27 | 1.1 | 2.75 | 0.17 | 0.06 |
| 1850 | Cl–V | 2.33 | 0.9 | 2.75 | 0.14 | 0.05 |
| 1620 | Cl–Sn | 2.58 | 2.3 | 4.35 | 4.06 | 0.81 |
| 1850 | Cl–Sn | 2.53 | 2.2 | 4.30 | 3.85 | 0.77 |
| 2080 | Cl–Sn | 2.48 | 2.5 | 4.40 | 3.86 | 0.77 |
| 1620 | V–V | 3.38 | 1.9 | 3.95 | 1.15 | 1.15 |
| 1850 | V–V | 3.33 | 1.9 | 4.05 | 1.27 | 1.27 |
| 2080 | V–V | 3.43 | 1.7 | 3.95 | 1.07 | 1.07 |
| 1620 | V–Sn | 3.62 | 2.7 | 4.95 | 6.16 | 3.69 |
| 1850 | V–Sn | 3.53 | 2.6 | 4.90 | 5.68 | 3.41 |
| 2080 | V–Sn | 3.58 | 2.6 | 4.85 | 5.44 | 3.27 |
| 1620 | Sn–Sn | 3.62 | 1.9 | 5.05 | 5.43 | 5.43 |
| 1850 | Sn–Sn | 3.73 | 1.8 | 4.95 | 4.96 | 4.96 |
| 2080 | Sn–Sn | 3.68 | 1.6 | 5.05 | 4.91 | 4.91 |

## Diffusion

The mean squared displacement of O, in Å²:

| Time (ps) | 1620 K | 1850 K | 2080 K |
| --- | --- | --- | --- |
| 0.1 | 0.59 | 0.65 | 0.79 |
| 0.2 | 1.14 | 1.26 | 1.59 |
| 0.3 | 1.62 | 1.81 | 2.34 |
| 0.4 | 2.05 | 2.32 | 3.05 |
| 0.7 | 3.20 | 3.70 | 5.04 |
| 1.2 | 4.79 | 5.75 | 8.01 |
| 1.9 | 6.66 | 8.41 | 11.73 |
| 3.1 | 9.64 | 12.70 | 17.69 |
| 5.0 | 13.91 | 18.99 | 26.50 |
| 7.5 | 19.40 | 26.96 | 38.51 |
| 10.0 | 24.60 | 34.64 | 50.29 |
| 12.5 | 29.45 | 42.40 | 62.16 |
| 15.0 | 34.43 | 50.17 | 73.96 |
| 17.5 | 39.68 | 58.13 | 86.02 |
| 20.0 | 45.21 | 65.61 | 97.33 |

The mean squared displacement of Cl, in Å²:

| Time (ps) | 1620 K | 1850 K | 2080 K |
| --- | --- | --- | --- |
| 0.1 | 0.76 | 0.82 | 0.97 |
| 0.2 | 1.84 | 2.00 | 2.45 |
| 0.3 | 2.75 | 3.01 | 3.83 |
| 0.4 | 3.54 | 3.91 | 5.08 |
| 0.7 | 5.62 | 6.42 | 8.45 |
| 1.2 | 8.47 | 10.47 | 13.56 |
| 1.9 | 12.09 | 15.90 | 20.41 |
| 3.1 | 17.64 | 24.91 | 32.83 |
| 5.0 | 26.82 | 37.11 | 53.06 |
| 7.5 | 38.80 | 52.39 | 79.44 |
| 10.0 | 48.82 | 68.80 | 106.08 |
| 12.5 | 56.82 | 81.80 | 142.59 |
| 15.0 | 65.49 | 95.27 | 174.74 |
| 17.5 | 75.23 | 110.94 | 208.90 |
| 20.0 | 86.43 | 125.37 | 250.32 |

The mean squared displacement of V, in Å²:

| Time (ps) | 1620 K | 1850 K | 2080 K |
| --- | --- | --- | --- |
| 0.1 | 0.24 | 0.27 | 0.32 |
| 0.2 | 0.55 | 0.61 | 0.77 |
| 0.3 | 0.84 | 0.95 | 1.22 |
| 0.4 | 1.11 | 1.27 | 1.67 |
| 0.7 | 1.84 | 2.16 | 3.01 |
| 1.2 | 2.87 | 3.50 | 5.13 |
| 1.9 | 4.12 | 5.34 | 7.91 |
| 3.1 | 6.30 | 8.55 | 12.58 |
| 5.0 | 9.63 | 13.63 | 20.15 |
| 7.5 | 14.31 | 20.41 | 30.81 |
| 10.0 | 19.05 | 27.04 | 41.40 |
| 12.5 | 23.74 | 33.52 | 52.32 |
| 15.0 | 28.54 | 40.95 | 63.40 |
| 17.5 | 33.59 | 48.24 | 74.49 |
| 20.0 | 38.41 | 55.61 | 84.31 |

The mean squared displacement of Sn, in Å²:

| Time (ps) | 1620 K | 1850 K | 2080 K |
| --- | --- | --- | --- |
| 0.1 | 0.25 | 0.28 | 0.33 |
| 0.2 | 0.68 | 0.76 | 0.94 |
| 0.3 | 1.10 | 1.25 | 1.60 |
| 0.4 | 1.48 | 1.72 | 2.26 |
| 0.7 | 2.47 | 3.01 | 4.13 |
| 1.2 | 3.87 | 4.96 | 7.01 |
| 1.9 | 5.68 | 7.66 | 10.84 |
| 3.1 | 8.67 | 12.24 | 17.31 |
| 5.0 | 13.44 | 19.35 | 27.84 |
| 7.5 | 19.79 | 28.32 | 41.15 |
| 10.0 | 25.94 | 37.83 | 54.45 |
| 12.5 | 32.23 | 47.23 | 68.12 |
| 15.0 | 37.83 | 57.00 | 82.37 |
| 17.5 | 43.29 | 66.65 | 94.15 |
| 20.0 | 48.05 | 77.82 | 108.17 |

D is a sixth of the slope between a tenth and four tenths of the run, with an error from resampling the atoms. The table has it in 10⁻⁵ cm²/s, which is a tenth of an Å²/ps.

| Element | 1620 K | 1850 K | 2080 K |
| --- | --- | --- | --- |
| O | 3.44 ± 0.15 | 5.18 ± 0.30 | 7.88 ± 0.41 |
| Cl | 6.39 ± 0.98 | 9.72 ± 1.78 | 21.89 ± 4.55 |
| V | 3.20 ± 0.27 | 4.65 ± 0.42 | 7.19 ± 0.87 |
| Sn | 3.87 ± 0.28 | 6.46 ± 0.57 | 8.93 ± 0.59 |

## Ionic conductivity

If the ions moved independently with their nominal charges, σ would be Σ N q² D / (V kT), which is 16.02 S/cm when q is in e, D in Å²/ps, V in Å³ and kT in eV. At 1620 K that is 16.02 × (144 × 2² × 0.3435 + 12 × 1² × 0.6389 + 36 × 5² × 0.3200 + 60 × 2² × 0.3874)/(5260 × 0.1396) = 12.80 S/cm. Ions that are bound in a complex move together and carry less. So the second value uses the growth of the squared total dipole, Σ q r, between 1 and 3 ps, in the place of 6 t Σ N q² D. Its error is from five blocks.

| T (K) | Independent (S/cm) | Dipole's growth over 6 t V (e²/Å ps) | Together (S/cm) |
| --- | --- | --- | --- |
| 1620 | 12.80 ± 0.58 | 2.84e-2 ± 5.32e-3 | 3.25 ± 0.61 |
| 1850 | 16.20 ± 0.81 | 3.68e-2 ± 7.61e-3 | 3.70 ± 0.77 |
| 2080 | 20.98 ± 1.30 | 3.39e-2 ± 6.09e-3 | 3.03 ± 0.54 |

## Viscosity

The viscosity is V/kT times the integral of a shear stress's correlation with itself. Five independent shear stresses were followed, each in two halves of the run, and the error is the standard error of those ten. The table has the integral in mPa s against its upper limit.

| Limit (ps) | 1620 K | 1850 K | 2080 K |
| --- | --- | --- | --- |
| 0.2 | 1.01 ± 0.07 | 0.93 ± 0.04 | 0.74 ± 0.03 |
| 0.4 | 1.13 ± 0.11 | 1.06 ± 0.06 | 0.86 ± 0.06 |
| 0.6 | 1.22 ± 0.11 | 1.22 ± 0.05 | 0.89 ± 0.10 |
| 0.8 | 1.22 ± 0.13 | 1.25 ± 0.07 | 0.91 ± 0.12 |
| 1.0 | 1.22 ± 0.15 | 1.27 ± 0.08 | 0.86 ± 0.15 |
| 1.2 | 1.25 ± 0.18 | 1.21 ± 0.09 | 0.93 ± 0.16 |
| 1.4 | 1.40 ± 0.19 | 1.31 ± 0.12 | 1.01 ± 0.16 |
| 1.6 | 1.43 ± 0.18 | 1.43 ± 0.16 | 1.05 ± 0.18 |
| 1.8 | 1.49 ± 0.17 | 1.48 ± 0.21 | 1.02 ± 0.17 |
| 2.0 | 1.45 ± 0.15 | 1.58 ± 0.23 | 1.07 ± 0.19 |
| 2.2 | 1.40 ± 0.15 | 1.69 ± 0.22 | 1.06 ± 0.20 |
| 2.4 | 1.52 ± 0.15 | 1.73 ± 0.22 | 0.99 ± 0.20 |
| 2.6 | 1.52 ± 0.15 | 1.76 ± 0.22 | 0.97 ± 0.23 |
| 2.8 | 1.53 ± 0.18 | 1.77 ± 0.23 | 1.04 ± 0.26 |
| 3.0 | 1.59 ± 0.18 | 1.73 ± 0.25 | 1.08 ± 0.28 |
| 3.2 | 1.62 ± 0.20 | 1.79 ± 0.29 | 1.21 ± 0.30 |
| 3.4 | 1.58 ± 0.24 | 1.84 ± 0.33 | 1.21 ± 0.30 |
| 3.6 | 1.56 ± 0.26 | 1.88 ± 0.36 | 1.21 ± 0.31 |
| 3.8 | 1.51 ± 0.28 | 1.84 ± 0.39 | 1.24 ± 0.33 |
| 4.0 | 1.56 ± 0.30 | 1.87 ± 0.38 | 1.23 ± 0.34 |

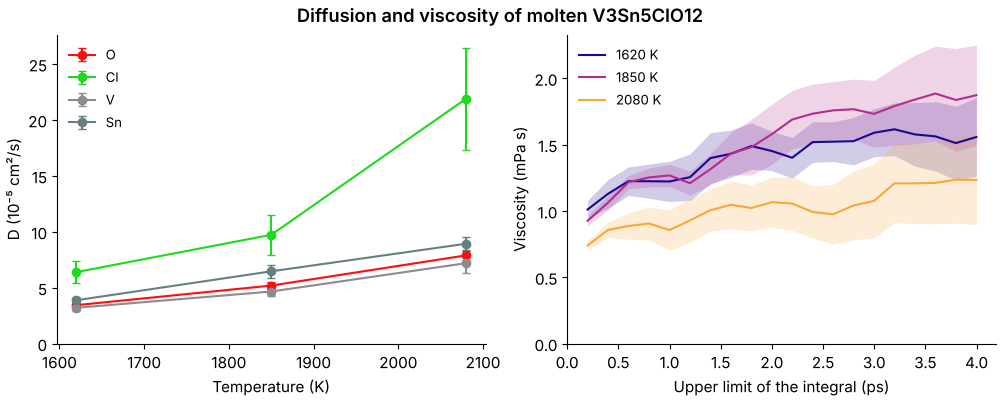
Each element's diffusion coefficient in molten V3Sn5ClO12 against temperature (left), and the Green–Kubo integral of its shear stress with its standard error (right). Its noise grows with the limit, so a viscosity is read from the first stretch that rises by under 15%, if there is one, and leaves out any later drift.

Noise grows with the limit, so the value taken is the mean over the first stretch, from 0.6, 1, 1.4 or 2 ps to twice that, in which the integral rises by under 15%. Half that stretch's change is added to its error in quadrature. Failing such a stretch the last is used, and gives only a lower limit if the rise is larger than the error. At 1620 K it is 1.23 ± 0.14 mPa s, from 0.6 to 1.2 ps. At 1850 K it is 1.24 ± 0.07 mPa s, from 0.6 to 1.2 ps. At 2080 K it is 0.89 ± 0.14 mPa s, from 0.6 to 1.2 ps.

In the runs of the melt the potential warned, for 3% of the configurations, that its answers are less reliable.
